# Work function: NaCuAgAuO2, polymorph F1

The slabs' levels are VASP's, in r²SCAN+rVV10.

The nominal charges in NaCuAgAuO2 are Na +1, Cu +1, Ag +1, Au +1 and O -2.

## Set-up

The slabs are cut from F1-1, the ordering of polymorph F1 that stands for the most weight at 300 K, 85%. All the spins start parallel, as in the crystal's lowest order. No other order or filling of the orbitals was tried in the slabs. U is 3.7 eV on Cu, as calculated for this crystal. The crystal's cell and atoms were relaxed without U, and are kept. The slabs are those of the surface energies, with the same indices.

As it is calculated here the crystal is a metal, so it has a work function and no band edges. That is the energy from the Fermi level to the vacuum just outside a face.

## The (001) face

The slab has 24 atoms in 1 repeat of the crystal, and as cut is 16.6 Å thick. No thicker one was run in DFT.

This is VASP's electrostatic energy of an electron, averaged over planes, on the slab's own zero. Each pair is a height above the slab's middle in Å and the energy in eV.

```
−15.22 5.949; −14.72 5.949; −14.22 5.948; −13.72 5.947; −13.22 5.945; −12.72 5.944; −12.22 5.942; −11.72 5.940; −11.22 5.936; −10.72 5.927; −10.22 5.890; −9.72 5.721; −9.22 4.907; −8.72 0.558; −8.22 −13.785; −7.72 −7.775; −7.22 2.828; −6.72 4.456; −6.22 2.317; −5.72 −6.112; −5.22 −13.014; −4.72 0.286; −4.22 3.137; −3.72 −2.219; −3.22 −11.224; −2.72 −8.872; −2.22 −0.465; −1.72 −3.755; −1.22 −13.237; −0.72 −10.881; −0.22 −1.025; 0.28 −2.037; 0.78 −12.050; 1.28 −12.385; 1.78 −2.486; 2.28 −1.184; 2.78 −9.974; 3.28 −10.420; 3.78 −0.958; 4.28 3.275; 4.78 −1.235; 5.28 −13.654; 5.78 −4.307; 6.28 2.856; 6.78 4.434; 7.28 2.108; 7.78 −10.014; 8.28 −12.118; 8.78 1.749; 9.28 5.110; 9.78 5.762; 10.28 5.899; 10.78 5.929; 11.28 5.937; 11.78 5.940; 12.28 5.942; 12.78 5.944; 13.28 5.946; 13.78 5.947; 14.28 5.948; 14.78 5.949; 15.28 5.949
```

The vacuum level, read 1.5 Å from the cell's edge, is 5.948 eV. It changes by 0.002 eV over the next 0.7 Å inward.

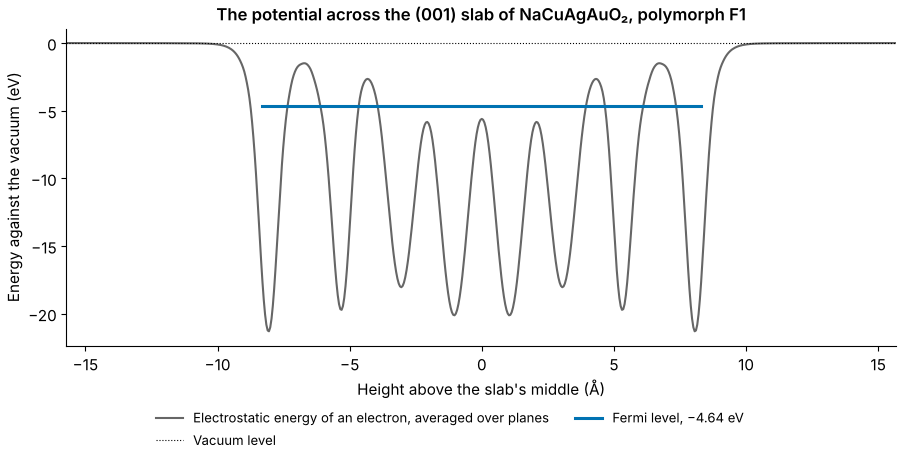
The potential across the (001) slab in r²SCAN+rVV10+U, with its Fermi level.

At each point of the relaxation the driver returned the mean vacuum level and the Fermi level, in eV.

| Point | Vacuum | Fermi level | Difference |
| --- | --- | --- | --- |
| 1 | 6.039 | 1.273 | 4.766 |
| 2 | 5.950 | 1.346 | 4.604 |
| 3 | 5.948 | 1.309 | 4.639 |

```
 E-fermi :   1.3091     XC(G=0):  -7.7262     alpha+bet : -6.6110
```

The slab's Fermi level is 1.309 eV, so its work function is 4.64 eV.

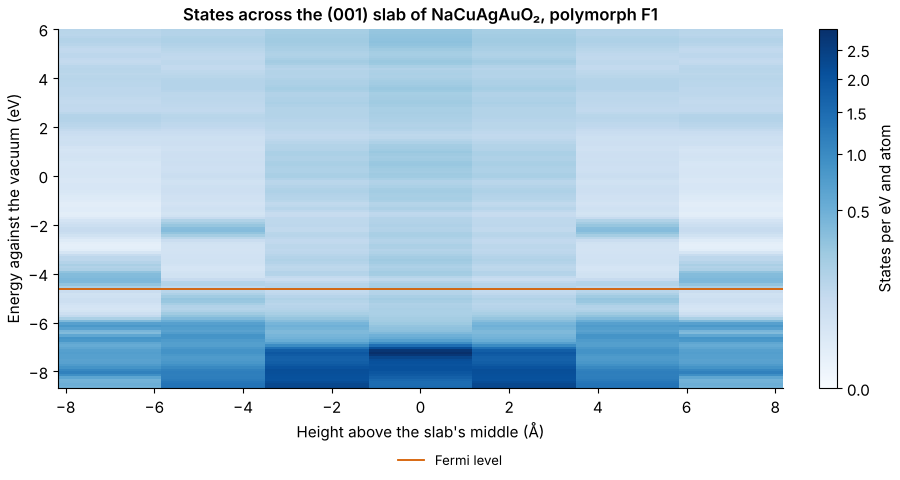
The density of states in slices across the (001) slab in r²SCAN+rVV10+U, counting only what lies within the atoms' spheres, with each atom shared between its two nearest slices. It comes from a 17×8×1 mesh with each level broadened by a Gaussian of 0.1 eV, so edges are blurred and a wide band can show false dips. The colour scale is stretched at its low end, so that faint states show.

## The (001) face of F1-19

The slab has 48 atoms in 1 repeat of the crystal, and as cut is 16.7 Å thick. No thicker one was run in DFT.

This is VASP's electrostatic energy of an electron, averaged over planes, on the slab's own zero. Each pair is a height above the slab's middle in Å and the energy in eV.

```
−15.26 5.532; −14.76 5.531; −14.26 5.529; −13.76 5.526; −13.26 5.523; −12.76 5.520; −12.26 5.516; −11.76 5.510; −11.26 5.501; −10.76 5.474; −10.26 5.373; −9.76 4.950; −9.26 2.646; −8.76 −6.536; −8.26 −13.116; −7.76 −0.058; −7.26 3.923; −6.76 4.284; −6.26 1.832; −5.76 −5.044; −5.26 −12.992; −4.76 0.374; −4.26 3.474; −3.76 −1.668; −3.26 −11.202; −2.76 −9.832; −2.26 −0.828; −1.76 −2.614; −1.26 −12.239; −0.76 −11.095; −0.26 −1.270; 0.24 −1.179; 0.74 −11.225; 1.24 −12.960; 1.74 −3.240; 2.24 −0.461; 2.74 −9.063; 3.24 −11.045; 3.74 −1.838; 4.24 3.377; 4.74 0.575; 5.24 −12.798; 5.74 −5.709; 6.24 1.855; 6.74 4.294; 7.24 3.801; 7.74 −2.041; 8.24 −15.070; 8.74 −4.279; 9.24 4.190; 9.74 5.744; 10.24 6.061; 10.74 6.135; 11.24 6.158; 11.74 6.171; 12.24 6.181; 12.74 6.190; 13.24 6.197; 13.74 6.203; 14.24 6.208; 14.74 6.211; 15.24 6.213
```

The vacuum level, read 1.5 Å from the cell's edge, is 5.529 eV below the slab and 6.208 above it. It changes by 0.007 eV over the next 0.7 Å inward.

```
 E-fermi :   1.3713     XC(G=0):  -7.8921     alpha+bet : -6.6130
```

The slab's Fermi level is 1.371 eV, so its work function is 4.16 and 4.84 eV below and above.

## Result and limits

In r²SCAN+rVV10+U the work function is 4.64 eV on (001). The faces are clean and in vacuum. Water, adsorbates or another termination add dipoles, which would move these levels. Spin–orbit coupling is left out. The error of U isn't in the bar.
